# Photoelasticity: RbCu2BO3, polymorph S3

The nominal charges in RbCu2BO3 are Rb +1, Cu +1, B +3 and O -2.

The modes are from r²SCAN+rVV10, and the response to a field from r²SCAN, in our DFT code.

A strain changes the refractive indices. The photoelastic tensor p is the slope of the inverse of ε∞ against the strain.

The relaxed cell was strained in each of the six ways, in both senses, with the atoms held at their fractional places. The stress in GPa, positive in tension, and the forces in eV/Å are from r²SCAN+rVV10 on a mesh of 5×5×4 k-points. ε∞ is from r²SCAN on a mesh of 4×4×3. That was only the starting mesh: at a gap of 1.85 eV our DFT code was left to choose the final one, which needn't settle ε∞ itself, and a finer start needn't end on a finer mesh. Shears are engineering strains, and tensors are listed as xx, yy, zz, yz, xz and xy. Our DFT code returned:

```
strain xx +1%
stress 0.4258 0.2180 0.2087 0.0000 0.0000 0.0000
ε∞ 3.209951 3.362304 3.852585 0.000000 0.000000 0.000000
B1 0.00725 -0.02277 0.00141
B2 0.00725 0.02277 -0.00141
B3 -0.00725 0.02277 0.00141
B4 -0.00725 -0.02277 -0.00141
O1 -0.00162 -0.01503 -0.00922
O2 -0.00162 0.01503 0.00922
O3 0.01938 -0.00297 0.00914
O4 -0.00578 0.01832 0.01068
O5 -0.00578 -0.01832 -0.01068
O6 0.01938 0.00297 -0.00914
O7 -0.01938 0.00297 0.00914
O8 0.00578 -0.01832 0.01068
O9 -0.01938 -0.00297 -0.00914
O10 0.00578 0.01832 -0.01068
O11 0.00162 0.01503 -0.00922
O12 0.00162 -0.01503 0.00922
Cu1 -0.00454 0.00000 0.00000
Cu2 -0.00200 0.00000 0.00000
Cu3 0.00454 0.00000 0.00000
Cu4 0.00200 0.00000 0.00000
Cu5 0.01760 0.01498 0.00411
Cu6 0.01760 -0.01498 -0.00411
Cu7 -0.01760 -0.01498 0.00411
Cu8 -0.01760 0.01498 -0.00411
Rb1 -0.01301 -0.01377 -0.00859
Rb2 0.01301 0.01377 -0.00859
Rb3 0.01301 -0.01377 0.00859
Rb4 -0.01301 0.01377 0.00859

strain xx -1%
stress -0.4445 -0.2475 -0.2325 0.0000 0.0000 0.0000
ε∞ 3.264038 3.402434 3.903756 0.000000 0.000000 0.000000
B1 -0.00635 0.02255 -0.00034
B2 -0.00635 -0.02255 0.00034
B3 0.00635 -0.02255 -0.00034
B4 0.00635 0.02255 0.00034
O1 0.00449 0.01239 0.01042
O2 0.00449 -0.01239 -0.01042
O3 -0.02072 0.00128 -0.00770
O4 0.00575 -0.01900 -0.01436
O5 0.00575 0.01900 0.01436
O6 -0.02072 -0.00128 0.00770
O7 0.02072 -0.00128 -0.00770
O8 -0.00575 0.01900 -0.01436
O9 0.02072 0.00128 0.00770
O10 -0.00575 -0.01900 0.01436
O11 -0.00449 -0.01239 0.01042
O12 -0.00449 0.01239 -0.01042
Cu1 0.00038 0.00000 0.00000
Cu2 -0.00094 0.00000 0.00000
Cu3 -0.00038 0.00000 0.00000
Cu4 0.00094 0.00000 0.00000
Cu5 -0.01933 -0.01552 -0.00356
Cu6 -0.01933 0.01552 0.00356
Cu7 0.01933 0.01552 -0.00356
Cu8 0.01933 -0.01552 0.00356
Rb1 0.01485 0.01366 0.01036
Rb2 -0.01485 -0.01366 0.01036
Rb3 -0.01485 0.01366 -0.01036
Rb4 0.01485 -0.01366 -0.01036

strain yy +1%
stress 0.2299 2.8853 0.8532 0.0000 0.0000 0.0000
ε∞ 3.223184 3.384850 3.864091 0.000000 0.000000 0.000000
B1 0.03324 -0.04617 -0.15702
B2 0.03324 0.04617 0.15702
B3 -0.03324 0.04617 -0.15702
B4 -0.03324 -0.04617 0.15702
O1 0.06005 -0.15815 0.18966
O2 0.06005 0.15815 -0.18966
O3 -0.06437 -0.11921 -0.16348
O4 0.00680 -0.12021 0.04943
O5 0.00680 0.12021 -0.04943
O6 -0.06437 0.11921 0.16348
O7 0.06437 0.11921 -0.16348
O8 -0.00680 0.12021 0.04943
O9 0.06437 -0.11921 0.16348
O10 -0.00680 -0.12021 -0.04943
O11 -0.06005 0.15815 0.18966
O12 -0.06005 -0.15815 -0.18966
Cu1 -0.01597 0.00000 0.00000
Cu2 -0.02079 0.00000 0.00000
Cu3 0.01597 0.00000 0.00000
Cu4 0.02079 0.00000 0.00000
Cu5 0.01584 0.00695 0.00847
Cu6 0.01584 -0.00695 -0.00847
Cu7 -0.01584 -0.00695 0.00847
Cu8 -0.01584 0.00695 -0.00847
Rb1 0.00743 -0.02267 0.00837
Rb2 -0.00743 0.02267 0.00837
Rb3 -0.00743 -0.02267 -0.00837
Rb4 0.00743 0.02267 -0.00837

strain yy -1%
stress -0.2356 -3.1216 -0.9300 0.0000 0.0000 0.0000
ε∞ 3.250748 3.381442 3.892347 0.000000 0.000000 0.000000
B1 -0.03664 0.04768 0.17720
B2 -0.03664 -0.04768 -0.17720
B3 0.03664 -0.04768 0.17720
B4 0.03664 0.04768 -0.17720
O1 -0.06076 0.15790 -0.20928
O2 -0.06076 -0.15790 0.20928
O3 0.07042 0.11866 0.18368
O4 -0.01056 0.12863 -0.06097
O5 -0.01056 -0.12863 0.06097
O6 0.07042 -0.11866 -0.18368
O7 -0.07042 -0.11866 0.18368
O8 0.01056 -0.12863 -0.06097
O9 -0.07042 0.11866 -0.18368
O10 0.01056 0.12863 0.06097
O11 0.06076 -0.15790 -0.20928
O12 0.06076 0.15790 0.20928
Cu1 0.01529 0.00000 0.00000
Cu2 0.02429 0.00000 0.00000
Cu3 -0.01529 0.00000 0.00000
Cu4 -0.02429 0.00000 0.00000
Cu5 -0.02141 -0.00810 -0.00843
Cu6 -0.02141 0.00810 0.00843
Cu7 0.02141 0.00810 -0.00843
Cu8 0.02141 -0.00810 0.00843
Rb1 -0.00866 0.02456 -0.00869
Rb2 0.00866 -0.02456 -0.00869
Rb3 0.00866 0.02456 0.00869
Rb4 -0.00866 -0.02456 0.00869

strain zz +1%
stress 0.2193 0.8560 2.5475 0.0000 0.0000 0.0000
ε∞ 3.224301 3.372376 3.855600 0.000000 0.000000 0.000000
B1 -0.02087 0.02177 0.20325
B2 -0.02087 -0.02177 -0.20325
B3 0.02087 -0.02177 0.20325
B4 0.02087 0.02177 -0.20325
O1 0.03613 -0.08446 0.14295
O2 0.03613 0.08446 -0.14295
O3 0.00390 -0.02110 0.04395
O4 -0.06273 -0.05485 -0.46230
O5 -0.06273 0.05485 0.46230
O6 0.00390 0.02110 -0.04395
O7 -0.00390 0.02110 0.04395
O8 0.06273 0.05485 -0.46230
O9 -0.00390 -0.02110 -0.04395
O10 0.06273 -0.05485 0.46230
O11 -0.03613 0.08446 0.14295
O12 -0.03613 -0.08446 -0.14295
Cu1 -0.00585 0.00000 0.00000
Cu2 -0.00878 0.00000 0.00000
Cu3 0.00585 0.00000 0.00000
Cu4 0.00878 0.00000 0.00000
Cu5 0.00500 -0.00997 -0.01275
Cu6 0.00500 0.00997 0.01275
Cu7 -0.00500 0.00997 -0.01275
Cu8 -0.00500 -0.00997 0.01275
Rb1 0.00280 -0.01379 -0.00215
Rb2 -0.00280 0.01379 -0.00215
Rb3 -0.00280 -0.01379 0.00215
Rb4 0.00280 0.01379 0.00215

strain zz -1%
stress -0.2216 -0.9264 -2.7485 0.0000 0.0000 0.0000
ε∞ 3.251094 3.393184 3.902828 0.000000 0.000000 0.000000
B1 0.02662 -0.02450 -0.24058
B2 0.02662 0.02450 0.24058
B3 -0.02662 0.02450 -0.24058
B4 -0.02662 -0.02450 0.24058
O1 -0.03487 0.08564 -0.14536
O2 -0.03487 -0.08564 0.14536
O3 -0.00645 0.01733 -0.06514
O4 0.06760 0.05766 0.50525
O5 0.06760 -0.05766 -0.50525
O6 -0.00645 -0.01733 0.06514
O7 0.00645 -0.01733 -0.06514
O8 -0.06760 -0.05766 0.50525
O9 0.00645 0.01733 0.06514
O10 -0.06760 0.05766 -0.50525
O11 0.03487 -0.08564 -0.14536
O12 0.03487 0.08564 0.14536
Cu1 0.01040 0.00000 0.00000
Cu2 0.01075 0.00000 0.00000
Cu3 -0.01040 0.00000 0.00000
Cu4 -0.01075 0.00000 0.00000
Cu5 -0.00703 0.01028 0.01303
Cu6 -0.00703 -0.01028 -0.01303
Cu7 0.00703 -0.01028 0.01303
Cu8 0.00703 0.01028 -0.01303
Rb1 -0.00352 0.01467 0.00283
Rb2 0.00352 -0.01467 0.00283
Rb3 0.00352 0.01467 -0.00283
Rb4 -0.00352 -0.01467 -0.00283

strain yz +2%
stress -0.0007 -0.0858 -0.0514 1.8279 0.0000 0.0000
ε∞ 3.238010 3.383507 3.878746 0.001272 0.000000 0.000000
B1 0.07379 -0.33098 0.05883
B2 0.07379 0.33098 -0.05883
B3 0.07665 -0.32946 -0.02961
B4 0.07665 0.32946 0.02961
O1 -0.13713 0.43911 -0.21079
O2 -0.13713 -0.43911 0.21079
O3 -0.00361 -0.40685 -0.11873
O4 0.03600 0.05233 -0.12881
O5 0.03600 -0.05233 0.12881
O6 -0.00361 0.40685 0.11873
O7 -0.00635 -0.41678 0.14122
O8 0.03895 0.02867 0.11912
O9 -0.00635 0.41678 -0.14122
O10 0.03895 -0.02867 -0.11912
O11 -0.13250 0.43076 0.19090
O12 -0.13250 -0.43076 -0.19090
Cu1 0.00378 0.00000 0.00000
Cu2 0.02593 0.00000 0.00000
Cu3 0.00318 0.00000 0.00000
Cu4 0.01978 0.00000 0.00000
Cu5 0.00294 -0.00025 0.03480
Cu6 0.00294 0.00025 -0.03480
Cu7 0.00648 -0.00105 -0.03346
Cu8 0.00648 0.00105 0.03346
Rb1 0.00889 0.01886 -0.02589
Rb2 0.00957 0.01613 0.02561
Rb3 0.00957 -0.01613 -0.02561
Rb4 0.00889 -0.01886 0.02589

strain yz -2%
stress -0.0007 -0.0858 -0.0514 -1.8279 0.0000 0.0000
ε∞ 3.238040 3.383523 3.878796 -0.001271 0.000000 0.000000
B1 -0.07665 0.32946 -0.02961
B2 -0.07665 -0.32946 0.02961
B3 -0.07379 0.33098 0.05883
B4 -0.07379 -0.33098 -0.05883
O1 0.13250 -0.43076 0.19090
O2 0.13250 0.43076 -0.19090
O3 0.00635 0.41678 0.14122
O4 -0.03895 -0.02867 0.11912
O5 -0.03895 0.02867 -0.11912
O6 0.00635 -0.41678 -0.14122
O7 0.00361 0.40685 -0.11873
O8 -0.03600 -0.05233 -0.12881
O9 0.00361 -0.40685 0.11873
O10 -0.03600 0.05233 0.12881
O11 0.13713 -0.43910 -0.21079
O12 0.13713 0.43910 0.21079
Cu1 -0.00318 0.00000 0.00000
Cu2 -0.01978 0.00000 0.00000
Cu3 -0.00378 0.00000 0.00000
Cu4 -0.02593 0.00000 0.00000
Cu5 -0.00648 0.00105 -0.03346
Cu6 -0.00648 -0.00105 0.03346
Cu7 -0.00294 0.00025 0.03480
Cu8 -0.00294 -0.00025 -0.03480
Rb1 -0.00957 -0.01613 0.02561
Rb2 -0.00889 -0.01886 -0.02589
Rb3 -0.00889 0.01886 0.02589
Rb4 -0.00957 0.01613 -0.02561

strain xz +2%
stress -0.0074 -0.0137 -0.0104 0.0000 0.4023 0.0000
ε∞ 3.237424 3.382597 3.878556 0.000000 0.004863 0.000000
B1 -0.00401 0.07994 -0.05814
B2 0.00064 0.07771 -0.05980
B3 -0.00064 0.07771 0.05980
B4 0.00401 0.07994 0.05814
O1 -0.01316 -0.14424 0.07899
O2 0.01807 -0.14227 0.07353
O3 -0.00421 -0.00986 0.03915
O4 0.00481 0.02956 -0.13699
O5 -0.00758 0.03177 -0.13205
O6 0.00355 -0.00758 0.03783
O7 -0.00355 -0.00758 -0.03783
O8 0.00758 0.03177 0.13205
O9 0.00421 -0.00986 -0.03915
O10 -0.00481 0.02956 0.13699
O11 -0.01807 -0.14227 -0.07353
O12 0.01316 -0.14424 -0.07899
Cu1 -0.00128 -0.01789 -0.10262
Cu2 -0.00038 0.04429 -0.04861
Cu3 0.00128 -0.01789 0.10262
Cu4 0.00038 0.04429 0.04861
Cu5 0.00333 0.01924 0.02348
Cu6 -0.00676 0.02187 0.02316
Cu7 0.00676 0.02187 -0.02316
Cu8 -0.00333 0.01924 -0.02348
Rb1 -0.01551 0.01029 0.00499
Rb2 -0.01614 0.00717 -0.00317
Rb3 0.01551 0.01029 -0.00499
Rb4 0.01614 0.00717 0.00317

strain xz -2%
stress -0.0074 -0.0138 -0.0104 0.0000 -0.4023 0.0000
ε∞ 3.237393 3.382553 3.878603 0.000000 -0.004815 0.000000
B1 0.00064 -0.07771 0.05980
B2 -0.00401 -0.07994 0.05814
B3 0.00401 -0.07994 -0.05814
B4 -0.00064 -0.07771 -0.05980
O1 0.01807 0.14227 -0.07353
O2 -0.01316 0.14424 -0.07899
O3 0.00355 0.00758 -0.03783
O4 -0.00758 -0.03177 0.13205
O5 0.00481 -0.02956 0.13700
O6 -0.00420 0.00986 -0.03915
O7 0.00420 0.00986 0.03915
O8 -0.00481 -0.02956 -0.13700
O9 -0.00355 0.00758 0.03783
O10 0.00758 -0.03177 -0.13205
O11 0.01316 0.14424 0.07899
O12 -0.01807 0.14227 0.07353
Cu1 -0.00128 0.01789 0.10262
Cu2 -0.00038 -0.04429 0.04861
Cu3 0.00128 0.01789 -0.10262
Cu4 0.00038 -0.04429 -0.04861
Cu5 -0.00676 -0.02187 -0.02316
Cu6 0.00332 -0.01924 -0.02349
Cu7 -0.00332 -0.01924 0.02349
Cu8 0.00676 -0.02187 0.02316
Rb1 0.01614 -0.00717 -0.00317
Rb2 0.01551 -0.01029 0.00499
Rb3 -0.01614 -0.00717 0.00317
Rb4 -0.01551 -0.01029 -0.00499

strain xy +2%
stress 0.0007 -0.0162 -0.0085 0.0000 0.0000 0.4014
ε∞ 3.237519 3.382768 3.878794 0.000000 0.000000 0.002349
B1 -0.04736 0.07256 0.08280
B2 0.04794 0.06730 0.07868
B3 0.04736 -0.07256 0.08280
B4 -0.04794 -0.06730 0.07868
O1 -0.03983 0.11911 -0.13499
O2 0.04314 0.11900 -0.13117
O3 -0.01781 -0.13203 -0.00693
O4 0.03564 0.03004 0.01352
O5 -0.03875 0.03352 0.01765
O6 0.01469 -0.13130 -0.00722
O7 0.01781 0.13203 -0.00693
O8 -0.03564 -0.03004 0.01352
O9 -0.01469 0.13130 -0.00722
O10 0.03875 -0.03352 0.01765
O11 0.03983 -0.11911 -0.13499
O12 -0.04314 -0.11900 -0.13117
Cu1 0.00075 -0.01774 -0.01261
Cu2 0.00089 -0.07433 0.04341
Cu3 -0.00075 0.01774 -0.01261
Cu4 -0.00089 0.07433 0.04341
Cu5 0.02679 0.06376 0.01870
Cu6 -0.02767 0.06835 0.01923
Cu7 -0.02679 -0.06376 0.01870
Cu8 0.02767 -0.06835 0.01923
Rb1 -0.01076 0.02335 0.00890
Rb2 0.01076 -0.02335 0.00890
Rb3 -0.00992 -0.02037 0.01003
Rb4 0.00992 0.02037 0.01003

strain xy -2%
stress 0.0007 -0.0162 -0.0085 0.0000 0.0000 -0.4014
ε∞ 3.237526 3.382835 3.878728 0.000000 0.000000 -0.002415
B1 0.04794 -0.06730 -0.07868
B2 -0.04736 -0.07256 -0.08280
B3 -0.04794 0.06730 -0.07868
B4 0.04736 0.07256 -0.08280
O1 0.04314 -0.11900 0.13117
O2 -0.03983 -0.11911 0.13499
O3 0.01469 0.13130 0.00721
O4 -0.03875 -0.03352 -0.01765
O5 0.03564 -0.03004 -0.01352
O6 -0.01781 0.13203 0.00694
O7 -0.01469 -0.13130 0.00721
O8 0.03875 0.03352 -0.01765
O9 0.01781 -0.13203 0.00694
O10 -0.03564 0.03004 -0.01352
O11 -0.04314 0.11900 0.13117
O12 0.03983 0.11911 0.13499
Cu1 0.00075 0.01774 0.01261
Cu2 0.00089 0.07433 -0.04341
Cu3 -0.00075 -0.01774 0.01261
Cu4 -0.00089 -0.07433 -0.04341
Cu5 -0.02767 -0.06835 -0.01923
Cu6 0.02679 -0.06376 -0.01870
Cu7 0.02767 0.06835 -0.01923
Cu8 -0.02679 0.06376 -0.01870
Rb1 0.00992 -0.02037 -0.01003
Rb2 -0.00992 0.02037 -0.01003
Rb3 0.01076 0.02335 -0.00890
Rb4 -0.01076 -0.02335 -0.00890
```

For the strain xx, ε∞ xx has the slope (3.209951 − 3.264038)/0.02 = -2.7043. The slope of the inverse is −ε∞⁻¹ (slope) ε∞⁻¹. Here and for the indices, ε∞ is the unstrained one of the permittivity's run, from a mesh of 4×4×3, whose xx, yy, zz, yz, xz and xy are 3.2373, 3.3823, 3.8782, 0.0000, 0.0000, 0.0000. With the light's pairs xx, yy, zz, yz, xz and xy as rows and the strains as columns, and averaged over the symmetry, p with the atoms held is:

```
 0.258   0.132   0.128   0.000   0.000   0.000
 0.175  -0.015   0.091   0.000   0.000   0.000
 0.170   0.094   0.157   0.000   0.000   0.000
 0.000   0.000   0.000  -0.005   0.000   0.000
 0.000   0.000   0.000   0.000  -0.019   0.000
 0.000   0.000   0.000   0.000   0.000  -0.011
```

The strain's forces shift the atoms by the inverse of the force constants times those forces, and the Raman tensors turn the shifts into a further change of ε∞, 4π/V times their product. That adds:

```
 0.092   0.287   0.110   0.000   0.000   0.000
 0.002   0.060   0.049   0.000   0.000   0.000
 0.007  -0.031   0.157   0.000   0.000   0.000
 0.000   0.000   0.000   0.052   0.000   0.000
 0.000   0.000   0.000   0.000  -0.023   0.000
 0.000   0.000   0.000   0.000   0.000  -0.005
```

So the whole tensor is:

```
 0.350   0.419   0.238   0.000   0.000   0.000
 0.177   0.045   0.140   0.000   0.000   0.000
 0.177   0.063   0.314   0.000   0.000   0.000
 0.000   0.000   0.000   0.047   0.000   0.000
 0.000   0.000   0.000   0.000  -0.042   0.000
 0.000   0.000   0.000   0.000   0.000  -0.015
```

The strain xx was repeated from a mesh of 6×6×4, which returned these values of ε∞ for its two senses:

```
3.210905 3.362430 3.853094 0.000000 0.000000 0.000000
3.264132 3.402306 3.903947 0.000000 0.000000 0.000000
```

Its largest entry is p₁₂ = 0.419. The entries with the atoms held miss the crystal's symmetry by up to 0.0001, the tests of the frequencies move the ions' part by up to 0.0009, and the Raman tensors' error by up to 0.0268. That repeat moves its column by up to 0.0041. In quadrature, and rounded up, that is ±0.028. The cutoff and the size of the strains weren't tested.

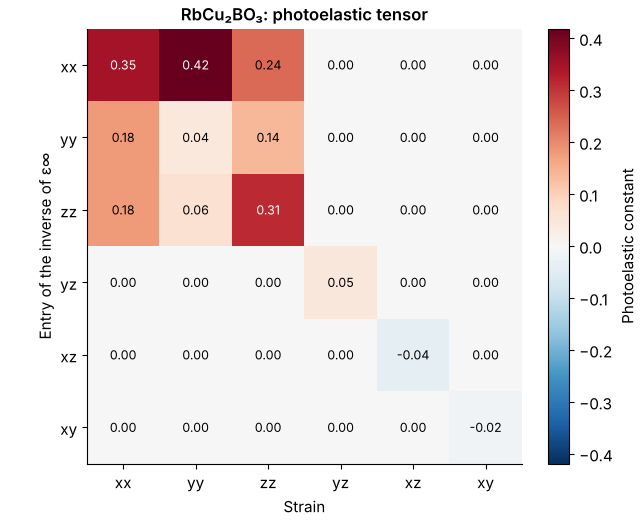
The photoelastic constants of polymorph S3 of RbCu2BO3, with the atoms free: the change of each entry of the inverse of ε∞ for each strain.

The same stresses and forces give the elastic constants in GPa, with the atoms free:

```
27.6  16.1  22.9   0.0   0.0   0.0
16.1  97.5  55.4   0.0   0.0   0.0
22.9  55.4  80.1   0.0   0.0   0.0
 0.0   0.0   0.0  20.1   0.0   0.0
 0.0   0.0   0.0   0.0   5.2   0.0
 0.0   0.0   0.0   0.0   0.0   7.0
```

Their inverse gives the strains for a pressure of 1 GPa as -3.3856, -0.5042, 0.0684, 0.0000, 0.0000, 0.0000%. Through p, ε∞ then changes by 0.14445, 0.07013 and 0.09151 along x, y and z, and over 2n that is 0.04014, 0.01907 and 0.02323 in the index for each GPa.

Sound bends light in proportion to n⁶p²/ρv³. The density ρ is 4027 kg/m³, and the speed v of a compression along each axis, taken as √(C/ρ) with that axis's own constant, is 2618, 4920 and 4459 m/s. With the light's polarisation as rows and the sound's direction as columns, the figures in 10⁻¹⁵ s³/kg are:

```
57.40  12.40   5.38
16.82   0.16   2.12
25.22   0.48  16.11
```

That leaves out the coupling to shear waves along an axis of low symmetry.

The error bars are numerical, and rounded up. They leave out the functional's own error, which is usually the larger, and all effects of temperature.

```
Our DFT code, r²SCAN+rVV10, the stress and forces of a strained cell: 28 atoms (C222_1 at rest), 5×5×4 k-points, 500 eV, 13 s (median of 12 runs) on one NVIDIA H100 GPU
Our DFT code, r²SCAN, ε∞ of a strained cell: 28 atoms (C222_1 at rest), 4×4×3 k-points, 500 eV, 92 s (median of 12 runs) on one NVIDIA H100 GPU
Our DFT code, r²SCAN, ε∞ of a strained cell, from a finer mesh: 28 atoms (C222_1 at rest), 6×6×4 k-points, 500 eV, 3.4 min (median of 2 runs) on one NVIDIA H100 GPU
```
